# The vibrations of Yb5Tl3F24

The nominal charges in Yb5Tl3F24 are Yb +3, Tl +3 and F -1. These are the harmonic vibrations of its low states, in a learned interatomic potential.

## S1, at 0.0 meV/atom

Harmonic phonons, in a supercell of 192 atoms: the mean frequency is 7.81 THz and the highest 16.29 THz.
This small supercell only interpolates most wave vectors, so imaginary modes in it are weak evidence of instability. They came out at q = (0, 0.5, 0), 1.52i THz (its cell is too large to follow); q = (0, 0.5, 0.5), 1.48i THz (its cell is too large to follow); q = (0.5, 0, 0), 1.08i THz (its cell is too large to follow); q = (0.5, 0, 0.5), 1.07i THz (its cell is too large to follow).
On the mesh, 1.2% of the modes came out below 0.3i THz. Imaginary modes count as real in what follows.
The zero-point energy is 48.6 meV/atom. The vibrational free energy is 10.5 meV/atom at 300 K and -240.6 at 900 K, with entropies of 3.06 and 6.16 k per atom.

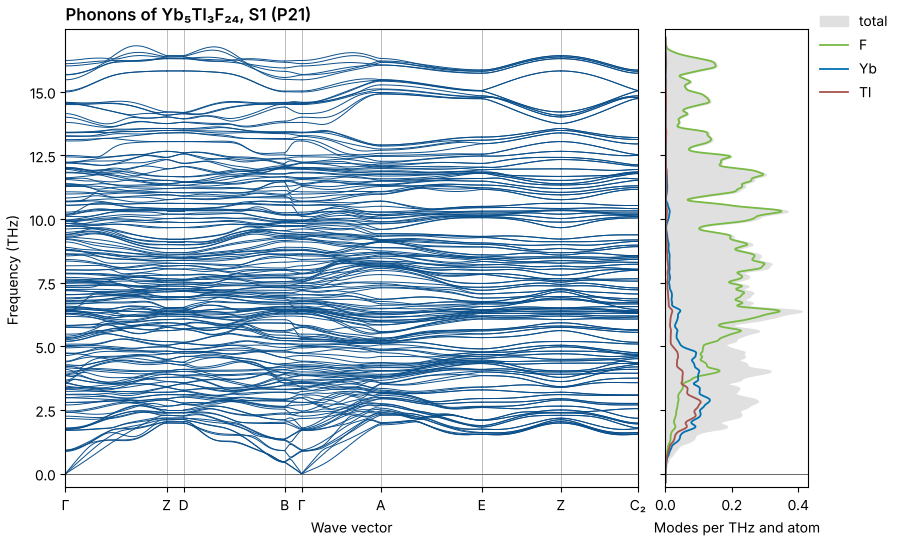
The phonon dispersion of S1, the lowest state, and its density of states by element, from finite displacements in a supercell of 1024 atoms in the learned potential, with no splitting of longitudinal and transverse optical modes at Γ. No branch is imaginary. The search's smaller supercell had given 1.52i THz at q = (0, 0.5, 0), which this one doesn't bear out. The top tenth of the frequency range, which ends near 16.8 THz, is 97% F by kinetic energy, and the lowest 15% of the modes are 48% Yb, 36% Tl and 17% F.

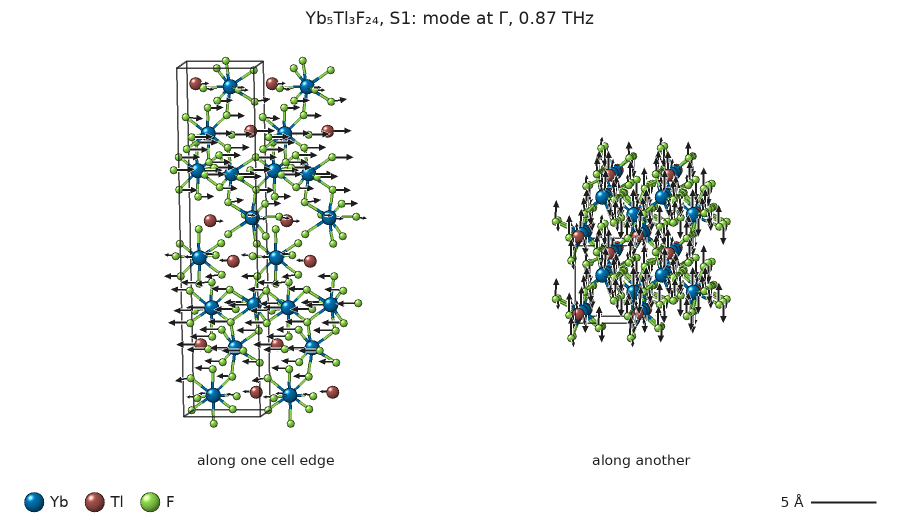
The lowest optical mode at Γ, in S1: 0.87 THz (29 cm⁻¹). By kinetic energy it is 52% Yb, 25% Tl and 23% F. The arrows give the atoms' displacements, much enlarged and seen along two edges of the cell. Those under 15% of the largest are left out.

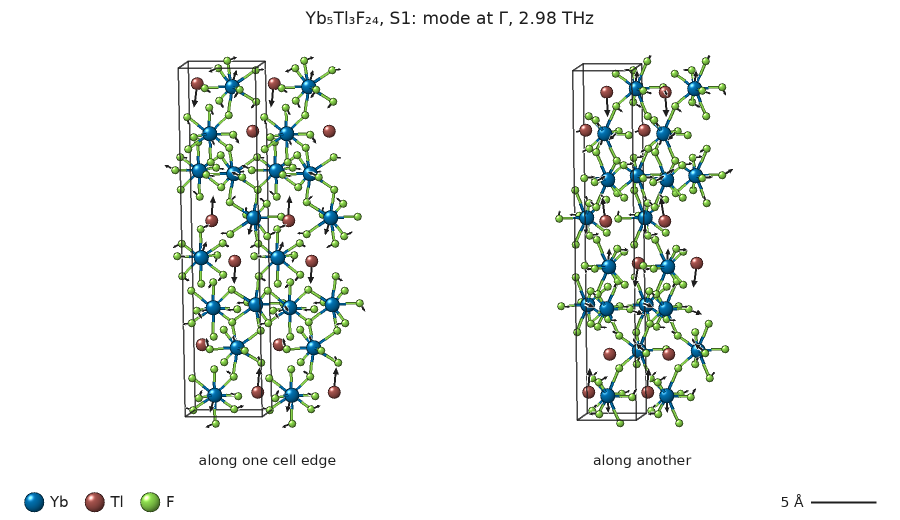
The mode at Γ in which Tl carries most of the motion, in S1: 2.98 THz (99 cm⁻¹). By kinetic energy it is 65% Tl and 25% Yb. The arrows give the atoms' displacements, much enlarged and seen along two edges of the cell. Those under 15% of the largest are left out.

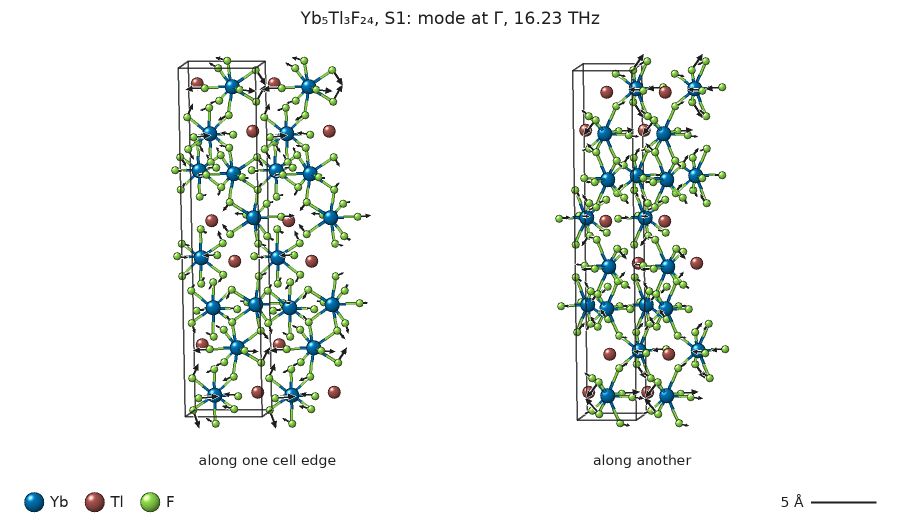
The highest mode at Γ, in S1: 16.23 THz (541 cm⁻¹). By kinetic energy it is 99% F. The arrows give the atoms' displacements, much enlarged and seen along two edges of the cell. Those under 15% of the largest are left out.
